# Phonon polaritons: Ca2Hf3Se8S24, polymorph S2

The nominal charges in Ca2Hf3Se8S24 are Ca +2, Hf +4, Se +4 and S -2.

The modes are from r²SCAN+rVV10, and the response to a field from r²SCAN, in our DFT code.

Light and a polar vibration of the same frequency mix into a phonon polariton. Its wave vector is k = 2πν√ε(ν), where ε(ν) is ε∞ plus each mode's S/(ν₀² − ν²). The strengths S follow from the Born charges and the modes, and are printed in the log of the infrared spectrum.

With ε∞ of 5.676, 5.917 and 5.822 along x, y and z, and without damping, these give the following. A dash marks a negative permittivity, at which no wave travels. Only the diagonal is used, which is approximate in a crystal of this low symmetry.

| cm⁻¹ | ε xx | ε yy | ε zz | k/2π along x, y, z's fields (cm⁻¹) |
| --- | --- | --- | --- | --- |
| 10.4 | 7.81 | 7.91 | 7.48 | 29 29 28 |
| 20.4 | 7.94 | 8.04 | 7.67 | 57 58 56 |
| 30.4 | 8.00 | 8.50 | 7.54 | 86 89 83 |
| 40.4 | 8.20 | 7.91 | 7.52 | 116 114 111 |
| 50.4 | 7.64 | 6.61 | 6.37 | 139 130 127 |
| 60.4 | 7.78 | 6.84 | 7.07 | 169 158 161 |
| 70.4 | 7.98 | 6.13 | 7.63 | 199 174 194 |
| 80.4 | 7.84 | 8.64 | 8.38 | 225 236 233 |
| 90.4 | 9.42 | 7.75 | 6.68 | 277 252 234 |
| 100.4 | 12.61 | 10.02 | 7.60 | 356 318 277 |
| 110.4 | -7.22 | -8.97 | 1.13 | – – 117 |
| 120.4 | -142.56 | 4.49 | -0.01 | – 255 – |
| 130.4 | 5.78 | 8.88 | 7.46 | 313 388 356 |
| 140.4 | 5.75 | 6.55 | 8.00 | 337 359 397 |
| 150.4 | 9.40 | 8.27 | 7.58 | 461 433 414 |
| 160.4 | 8.85 | 7.43 | 7.44 | 477 437 438 |
| 170.4 | 6.00 | 7.56 | 7.96 | 417 468 481 |
| 180.4 | 7.86 | 8.55 | 8.43 | 506 527 524 |
| 190.4 | 4.16 | 0.44 | 8.18 | 388 127 544 |
| 200.4 | 8.87 | 9.73 | 16.97 | 597 625 826 |
| 210.4 | 7.27 | 7.86 | 4.58 | 567 590 450 |
| 220.4 | 7.00 | 11.32 | 4.96 | 583 742 491 |
| 230.4 | 14.00 | 8.86 | 12.97 | 862 686 830 |
| 240.4 | 6.33 | 8.61 | 3.40 | 605 705 444 |
| 250.4 | 7.45 | 5.71 | 7.92 | 683 598 705 |
| 260.4 | 8.97 | 7.31 | -1.11 | 780 704 – |
| 270.4 | 4.38 | 0.64 | -10.15 | 566 216 – |
| 280.4 | 5.20 | 4.07 | 4.98 | 640 565 626 |
| 290.4 | 5.17 | 3.81 | 0.43 | 660 567 190 |
| 300.4 | 7.48 | 8.95 | 4.27 | 822 899 621 |
| 310.4 | 3.43 | 8.38 | 5.97 | 575 899 758 |
| 320.4 | 3.40 | 3.46 | 3.27 | 590 596 579 |
| 330.4 | 8.06 | 10.73 | 6.01 | 938 1083 810 |
| 340.4 | 5.61 | 5.13 | 4.72 | 806 771 740 |
| 350.4 | 5.45 | 6.25 | 4.71 | 818 876 760 |
| 360.4 | 2.68 | 1.25 | 4.76 | 590 403 786 |
| 370.4 | 4.12 | 4.42 | 5.04 | 752 779 831 |
| 380.4 | 4.69 | 4.96 | 5.10 | 824 848 859 |
| 390.4 | 5.21 | 4.73 | 5.15 | 891 849 886 |
| 400.4 | 4.65 | 5.02 | 5.27 | 864 897 919 |
| 410.4 | 4.84 | 5.17 | 5.38 | 903 933 952 |
| 420.4 | 4.95 | 5.29 | 5.51 | 936 967 986 |
| 430.4 | 5.36 | 5.84 | 5.76 | 996 1040 1033 |
| 440.4 | 5.13 | 5.65 | 6.45 | 998 1046 1119 |
| 450.4 | 5.11 | 5.36 | 5.47 | 1018 1043 1053 |
| 460.4 | 5.21 | 5.25 | 0.82 | 1051 1055 418 |
| 470.4 | 5.10 | 5.28 | 4.79 | 1062 1081 1030 |
| 480.4 | 5.20 | 5.49 | 5.12 | 1096 1126 1087 |
| 490.4 | 5.25 | 5.63 | 5.29 | 1124 1164 1128 |
| 500.4 | 5.60 | 8.44 | 7.76 | 1185 1454 1394 |
| 510.4 | 5.33 | 5.65 | 5.45 | 1178 1213 1192 |
| 520.4 | 5.38 | 4.67 | 5.14 | 1207 1124 1180 |
| 530.4 | 2.03 | 4.69 | 5.02 | 755 1149 1188 |
| 540.4 | 5.24 | 5.41 | 5.36 | 1237 1258 1252 |
| 550.4 | 5.30 | 5.48 | 5.41 | 1267 1288 1280 |
| 560.4 | 5.33 | 5.52 | 5.44 | 1294 1317 1307 |
| 570.4 | 5.36 | 5.55 | 5.46 | 1320 1344 1333 |
| 580.4 | 5.38 | 5.58 | 5.48 | 1346 1371 1359 |
| 590.4 | 5.39 | 5.60 | 5.50 | 1371 1397 1385 |
| 600.4 | 5.40 | 5.62 | 5.52 | 1396 1423 1411 |
| 610.4 | 5.42 | 5.63 | 5.53 | 1421 1448 1436 |
| 620.4 | 5.43 | 5.64 | 5.55 | 1445 1474 1461 |
| 630.4 | 5.44 | 5.66 | 5.56 | 1470 1499 1486 |
| 640.4 | 5.45 | 5.67 | 5.57 | 1495 1525 1512 |
| 650.4 | 5.46 | 5.68 | 5.58 | 1519 1550 1537 |
| 660.4 | 5.47 | 5.69 | 5.59 | 1544 1575 1562 |

Where some of the whole tensor's principal values are negative and others positive the crystal is hyperbolic, and guides light on cones. These are the ranges over which the number of negative values stays the same, leaving out those narrower than 3 cm⁻¹:

| From (cm⁻¹) | To (cm⁻¹) | Signs |
| --- | --- | --- |
| 272 | 275 | one principal value negative |
| 303 | 309 | one principal value negative |
| 358 | 361 | one principal value negative |

A flat face binds a surface polariton near where ε rises through −1, and a small sphere resonates where it rises through −2. Taking each axis as if it were isotropic, and leaving out crossings that lie within 1 cm⁻¹ of a mode with strength along that axis:

| Axis | ε = −1 (cm⁻¹) | ε = −2 (cm⁻¹) |
| --- | --- | --- |
| x | 127, 165, 297, 306 | 127, 165, 264, 297, 305 |
| y | 190, 234, 305, 313 | 234, 305, 313 |
| z | 217, 238, 260, 273, 279, 287, 315 | 217, 238, 260, 273, 279, 287 |

With a break of under 0.5 cm⁻¹ taken as none, the widest band in which ε is under −1 is 303.2–305.8 cm⁻¹ along x, 276.4–278.8 cm⁻¹ along y and 214.6–216.9 cm⁻¹ along z. Such a band can end within 1 cm⁻¹ of a mode, and so at a crossing that the table leaves out.

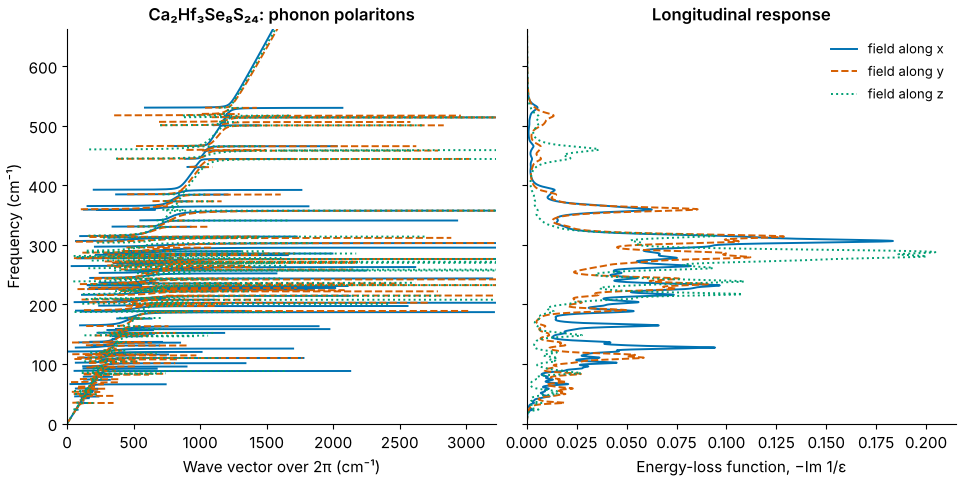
Left: the dispersion of light in polymorph S2 of Ca2Hf3Se8S24, without damping, for a field along each Cartesian axis. No wave travels where a curve is missing. Right: the energy-loss function with the assumed widths, which peaks at the longitudinal frequencies.

The widest ranges over which it is hyperbolic without a break, on a grid with steps of 0.11 cm⁻¹, are 303–309, 277–280 and 215–218 cm⁻¹.
